# The search for the structures of BaEuZnBr6

The nominal charges in BaEuZnBr6 are Ba +2, Eu +2, Zn +2 and Br -1. A search relaxed 32231 starts, in cells of up to 63 atoms, and found 2801 distinct states, numbered from the lowest. These energies come from a learned interatomic potential, not from DFT, and are for static structures at zero pressure. They are in meV per atom above the lowest state. A structure is given by its space group, its conventional cell in Å and degrees, and one atom of each site, with its Wyckoff position and fractional coordinates. Wave vectors and meshes refer to the primitive cell that was calculated, which isn't always the one printed. An atom's neighbours are those within 1.2 times the distance of its nearest, with each distance scaled by the two atoms' covalent radii, and any within the sum of those radii.

## The course of the search

Of the states, 268 lie within 5 meV/atom of the lowest, 295 within 10, 592 within 25, 1901 within 50 and 2798 within 100. After the first search, 3 more lineages each began from starts of their own, and then all were merged. Before the merger the first search ended at +0.1 meV/atom, and the others at +0.1, +0.5 and +0.6. No start reached the lowest state directly: it came from changing or reordering another. Within 50 meV/atom of it, starts reached 1889 states, 1422 of them only once and 123 twice. By the Chao1 estimate about 8148 more in that range were missed.

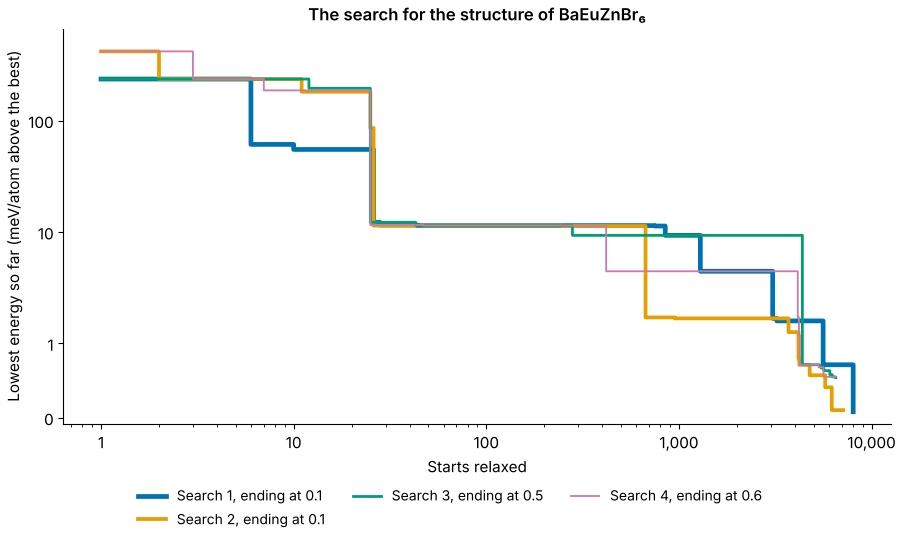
The lowest energy against the number of starts in 4 independent searches, which ended at 0.1, 0.1, 0.5 and 0.6 meV/atom above the lowest state. The first search's last step came from reordering its atoms. They were then merged, and 3,960 more starts, not shown, lowered it by 0.1 meV/atom. The energy axis is linear up to 1 meV/atom and logarithmic above.

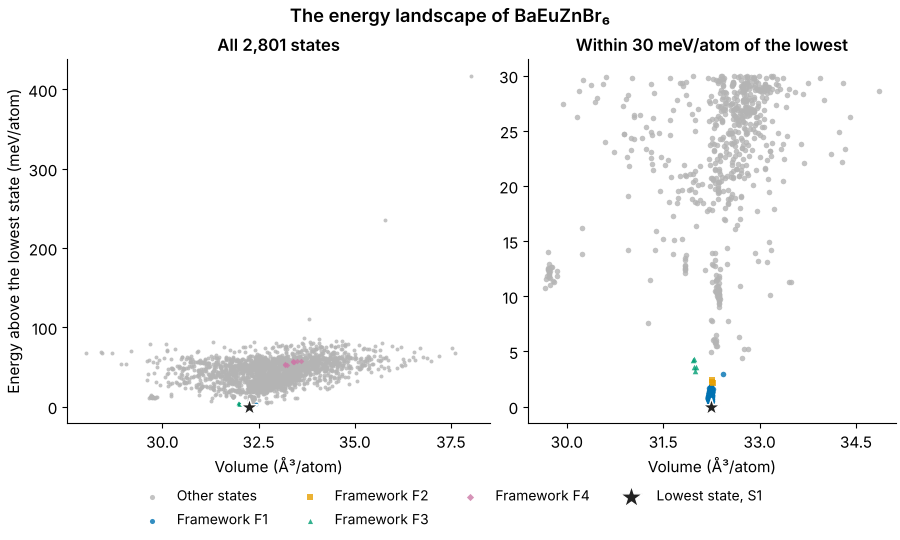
The energy and volume of the 2,801 states that the search relaxed fully, of which 861 lie within 30 meV/atom of the lowest. The lowest, S1, has space group P1 and 32.24 Å³/atom. Only the lower starts were followed to the end, so high states are under-counted. A framework's colour marks any state that loosely matches its geometry, in a cell of any size.

## The low-lying structures

S1, with 54 atoms in the cell that was calculated:
P1; a 10.493, b 11.923, c 16.760, α 94.5, β 108.1, γ 115.6
Ba 0.769 0.681 0.610
Ba 0.269 0.680 0.611
Ba 0.889 0.313 0.719
Ba 0.440 0.680 0.952
Ba 0.937 0.677 0.952
Ba 0.391 0.316 0.718
Eu 0.231 0.322 0.384
Eu 0.732 0.323 0.383
Eu 0.569 0.322 0.058
Eu 0.095 0.672 0.279
Eu 0.595 0.672 0.279
Eu 0.068 0.322 0.058
Zn 0.322 0.062 0.504
Zn 0.670 0.934 0.485
Zn 0.995 0.065 0.849
Zn 0.343 0.937 0.826
Zn 0.662 0.065 0.179
Zn 0.008 0.937 0.161
Br 0.418 0.497 0.580
Br 0.567 0.491 0.405
Br 0.086 0.494 0.414
Br 0.904 0.495 0.573
Br 0.863 0.150 0.319
Br 0.144 0.862 0.683
Br 0.135 0.169 0.196
Br 0.865 0.835 0.808
Br 0.403 0.149 0.393
Br 0.608 0.866 0.606
Br 0.159 0.152 0.515
Br 0.829 0.844 0.466
Br 0.091 0.496 0.926
Br 0.240 0.497 0.747
Br 0.753 0.498 0.753
Br 0.576 0.494 0.920
Br 0.513 0.131 0.649
Br 0.814 0.865 0.018
Br 0.795 0.164 0.520
Br 0.533 0.835 0.146
Br 0.056 0.132 0.727
Br 0.272 0.862 0.943
Br 0.835 0.154 0.868
Br 0.504 0.849 0.810
Br 0.760 0.505 0.257
Br 0.906 0.490 0.085
Br 0.425 0.493 0.094
Br 0.240 0.500 0.245
Br 0.200 0.152 0.989
Br 0.462 0.843 0.347
Br 0.472 0.167 0.867
Br 0.191 0.831 0.465
Br 0.733 0.145 0.064
Br 0.925 0.849 0.270
Br 0.501 0.158 0.193
Br 0.171 0.846 0.151
Ba has 8 Br at 3.21–3.41 Å; Eu has 8 Br at 3.08–3.28 Å; Zn has 4 Br at 2.39–2.44 Å.
Volume 32.24 Å³/atom. Energy 0.0 meV/atom.
By those neighbours, the Ba polyhedra share edges with one another and form chains; the Eu polyhedra share edges with one another and form chains; no two Zn share an anion. All the bonds between cations and anions together form a three-dimensional network.

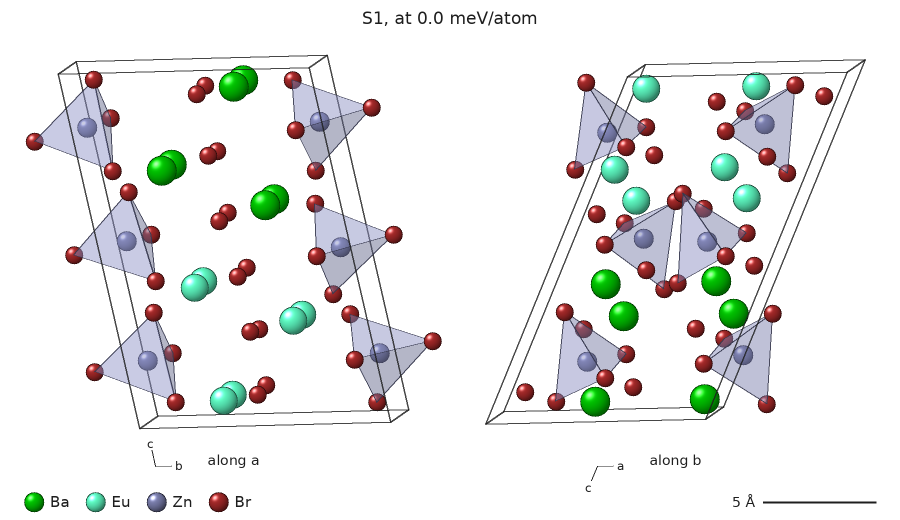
S1, at 0.0 meV/atom, seen along a (left) and along b (right), with its conventional cell outlined. Polyhedra are drawn round Zn, and the bonds of Ba and Eu are left out.

S2, with 36 atoms in the cell that was calculated:
P-1; a 10.501, b 10.617, c 11.916, α 77.0, β 64.4, γ 89.9
Ba 2i 0.967 0.920 0.316
Ba 2i 0.467 0.921 0.317
Eu 2i 0.542 0.580 0.675
Eu 2i 0.044 0.579 0.674
Zn 2i 0.071 0.271 0.937
Zn 2i 0.429 0.241 0.064
Br 2i 0.461 0.699 0.167
Br 2i 0.039 0.782 0.833
Br 2i 0.120 0.864 0.502
Br 2i 0.381 0.625 0.504
Br 2i 0.710 0.596 0.848
Br 2i 0.808 0.911 0.131
Br 2i 0.368 0.126 0.500
Br 2i 0.133 0.389 0.493
Br 2i 0.597 0.225 0.154
Br 2i 0.903 0.299 0.845
Br 2i 0.308 0.024 0.134
Br 2i 0.208 0.479 0.848
Ba has 8 Br at 3.21–3.41 Å; Eu has 8 Br at 3.09–3.26 Å; Zn has 4 Br at 2.39–2.43 Å.
Volume 32.24 Å³/atom. Energy +0.1 meV/atom.
By those neighbours, the Ba polyhedra share edges with one another and form chains; the Eu polyhedra share edges with one another and form chains; no two Zn share an anion. All the bonds between cations and anions together form a three-dimensional network.

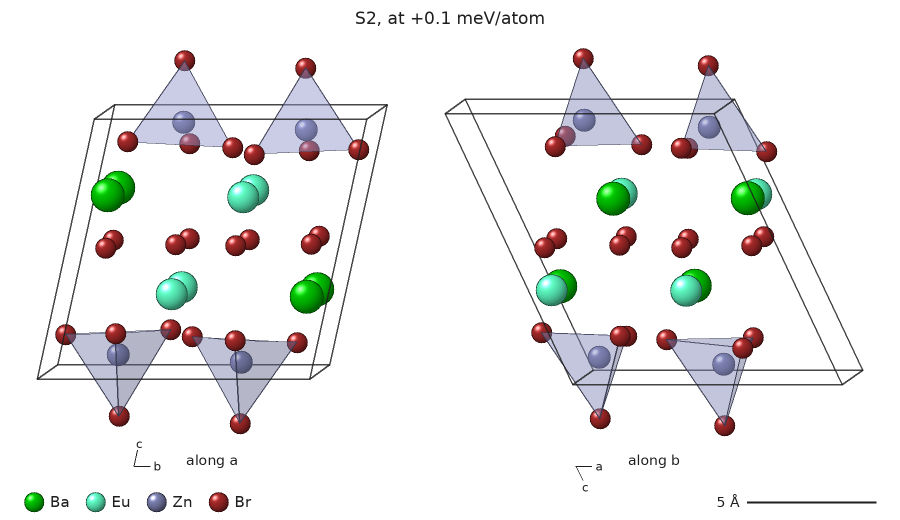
S2, at +0.1 meV/atom, seen along a (left) and along b (right), with its conventional cell outlined. Polyhedra are drawn round Zn, and the bonds of Ba and Eu are left out.

S3, with 54 atoms in the cell that was calculated:
P-1; a 10.488, b 11.923, c 16.790, α 69.3, β 71.9, γ 64.4
Ba 2i 0.320 0.319 0.286
Ba 2i 0.494 0.317 0.945
Ba 2i 0.006 0.682 0.053
Eu 2i 0.820 0.321 0.284
Eu 2i 0.848 0.675 0.389
Eu 2i 0.348 0.675 0.390
Zn 2i 0.855 0.061 0.162
Zn 2i 0.823 0.938 0.506
Zn 2i 0.519 0.067 0.818
Br 2i 0.159 0.509 0.415
Br 2i 0.026 0.154 0.150
Br 2i 0.648 0.848 0.515
Br 2i 0.331 0.497 0.577
Br 2i 0.668 0.142 0.276
Br 2i 0.011 0.853 0.395
Br 2i 0.725 0.170 0.472
Br 2i 0.546 0.848 0.322
Br 2i 0.119 0.141 0.352
Br 2i 0.941 0.830 0.201
Br 2i 0.492 0.504 0.738
Br 2i 0.666 0.500 0.912
Br 2i 0.173 0.502 0.915
Br 2i 0.013 0.502 0.747
Br 2i 0.697 0.157 0.800
Br 2i 0.336 0.134 0.939
Br 2i 0.390 0.163 0.142
Br 2i 0.201 0.865 0.981
Ba has 8 Br at 3.21–3.41 Å; Eu has 8 Br at 3.08–3.31 Å; Zn has 4 Br at 2.39–2.44 Å.
Volume 32.22 Å³/atom. Energy +0.1 meV/atom.
By those neighbours, the Ba polyhedra share edges with one another and form chains; the Eu polyhedra share edges with one another and form chains; no two Zn share an anion. All the bonds between cations and anions together form a three-dimensional network.

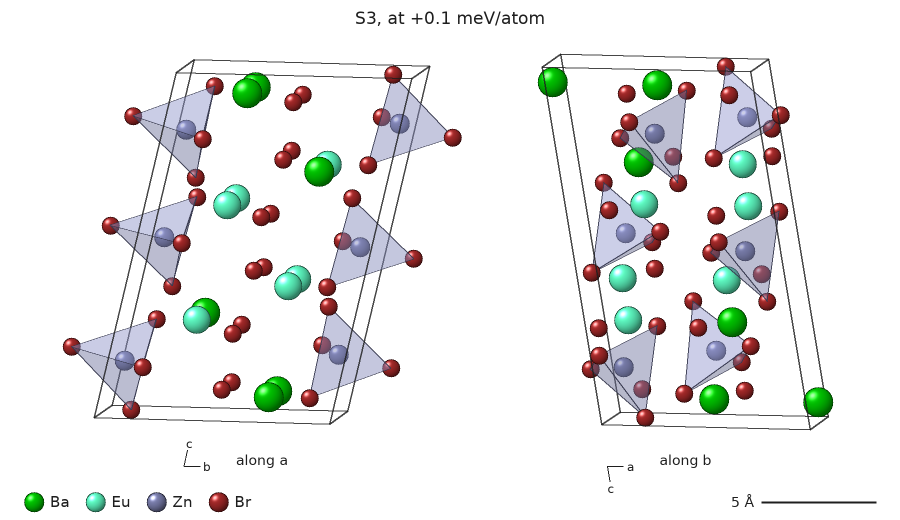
S3, at +0.1 meV/atom, seen along a (left) and along b (right), with its conventional cell outlined. Polyhedra are drawn round Zn, and the bonds of Ba and Eu are left out.

S4, with 36 atoms in the cell that was calculated:
P-1; a 7.454, b 10.728, c 14.979, α 79.4, β 89.1, γ 80.2
Ba 2i 0.542 0.320 0.153
Ba 2i 0.954 0.686 0.103
Eu 2i 0.460 0.675 0.356
Eu 2i 0.040 0.325 0.401
Zn 2i 0.807 0.938 0.858
Zn 2i 0.804 0.935 0.369
Br 2i 0.248 0.500 0.264
Br 2i 0.749 0.503 0.252
Br 2i 0.250 0.503 0.506
Br 2i 0.751 0.496 0.996
Br 2i 0.709 0.859 0.239
Br 2i 0.256 0.830 0.175
Br 2i 0.109 0.869 0.923
Br 2i 0.614 0.852 0.977
Br 2i 0.735 0.855 0.727
Br 2i 0.240 0.834 0.661
Br 2i 0.109 0.849 0.425
Br 2i 0.616 0.839 0.487
Ba has 8 Br at 3.22–3.39 Å; Eu has 8 Br at 3.08–3.29 Å; Zn has 4 Br at 2.40–2.43 Å.
Volume 32.22 Å³/atom. Energy +0.1 meV/atom.
By those neighbours, the Ba polyhedra share edges with one another and form chains; the Eu polyhedra share edges with one another and form chains; no two Zn share an anion. All the bonds between cations and anions together form a three-dimensional network.

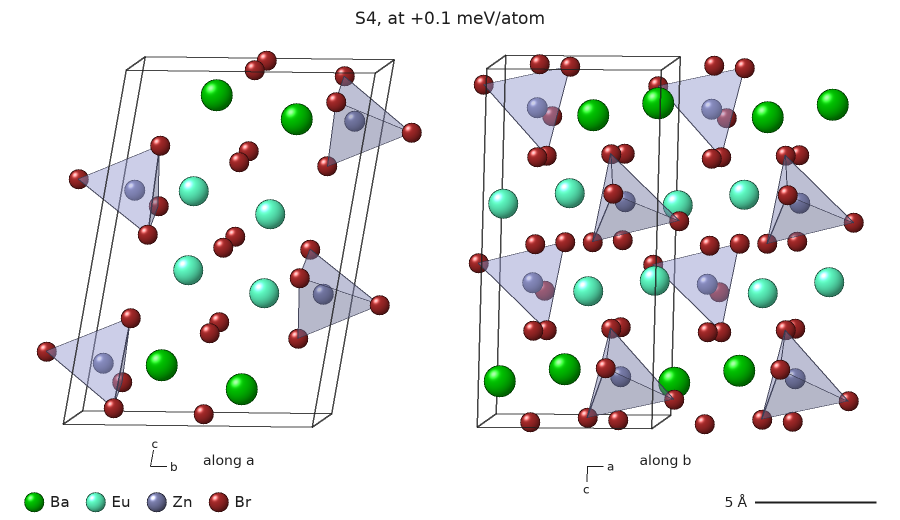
S4, at +0.1 meV/atom, seen along a (left) and along b (right), with its conventional cell outlined. Polyhedra are drawn round Zn, and the bonds of Ba and Eu are left out.

S5, with 54 atoms in the cell that was calculated:
P-1; a 10.486, b 11.915, c 16.784, α 69.5, β 71.9, γ 64.5
Ba 2i 0.157 0.317 0.618
Ba 2i 0.345 0.680 0.384
Ba 2i 0.327 0.316 0.278
Eu 2i 0.824 0.321 0.276
Eu 2i 0.516 0.674 0.053
Eu 2i 0.016 0.674 0.051
Zn 2i 0.180 0.062 0.492
Zn 2i 0.857 0.064 0.154
Zn 2i 0.487 0.935 0.171
Br 2i 0.165 0.500 0.412
Br 2i 0.326 0.504 0.585
Br 2i 0.468 0.130 0.684
Br 2i 0.052 0.167 0.814
Br 2i 0.997 0.136 0.610
Br 2i 0.360 0.148 0.476
Br 2i 0.830 0.505 0.075
Br 2i 0.516 0.495 0.248
Br 2i 0.995 0.497 0.239
Br 2i 0.338 0.505 0.083
Br 2i 0.117 0.144 0.350
Br 2i 0.212 0.847 0.985
Br 2i 0.728 0.168 0.468
Br 2i 0.605 0.833 0.868
Br 2i 0.676 0.138 0.273
Br 2i 0.680 0.848 0.063
Br 2i 0.028 0.161 0.140
Br 2i 0.313 0.845 0.182
Ba has 8 Br at 3.21–3.39 Å; Eu has 8 Br at 3.08–3.33 Å; Zn has 4 Br at 2.39–2.43 Å.
Volume 32.23 Å³/atom. Energy +0.1 meV/atom.
By those neighbours, the Ba polyhedra share edges with one another and form chains; the Eu polyhedra share edges with one another and form chains; no two Zn share an anion. All the bonds between cations and anions together form a three-dimensional network.

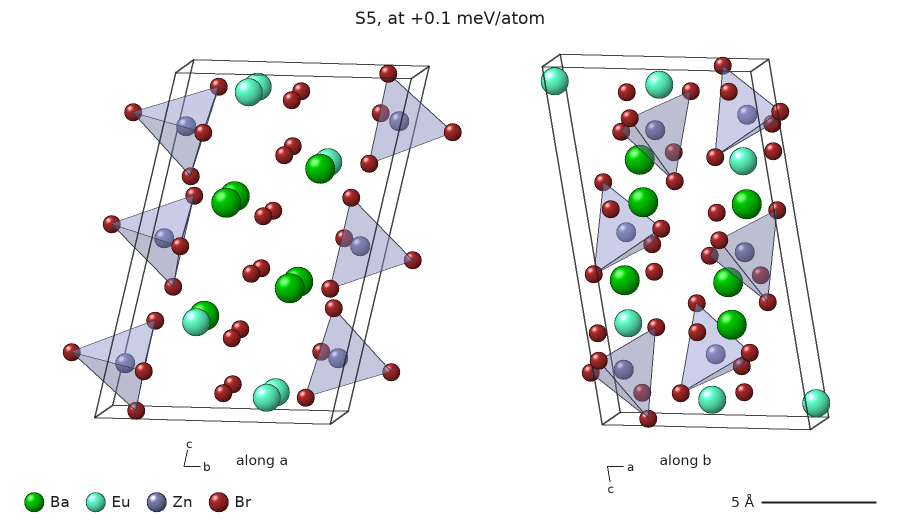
S5, at +0.1 meV/atom, seen along a (left) and along b (right), with its conventional cell outlined. Polyhedra are drawn round Zn, and the bonds of Ba and Eu are left out.

S6, with 54 atoms in the cell that was calculated:
P-1; a 7.453, b 14.061, c 16.895, α 92.5, β 95.7, γ 98.3
Ba 2i 0.793 0.438 0.745
Ba 2i 0.702 0.392 0.424
Ba 2i 0.797 0.777 0.405
Eu 2i 0.707 0.060 0.765
Eu 2i 0.298 0.270 0.910
Eu 2i 0.205 0.897 0.930
Zn 2i 0.235 0.940 0.631
Zn 2i 0.769 0.390 0.045
Zn 2i 0.225 0.269 0.285
Br 2i 0.487 0.245 0.758
Br 2i 0.480 0.060 0.597
Br 2i 0.533 0.262 0.074
Br 2i 0.988 0.244 0.757
Br 2i 0.356 0.892 0.757
Br 2i 0.640 0.439 0.920
Br 2i 0.844 0.867 0.810
Br 2i 0.518 0.077 0.917
Br 2i 0.031 0.308 0.044
Br 2i 0.024 0.085 0.921
Br 2i 0.966 0.017 0.630
Br 2i 0.169 0.469 0.866
Br 2i 0.494 0.586 0.416
Br 2i 0.463 0.392 0.251
Br 2i 0.994 0.585 0.415
Br 2i 0.342 0.221 0.412
Br 2i 0.831 0.189 0.470
Br 2i 0.038 0.649 0.718
Ba has 8 Br at 3.23–3.34 Å; Eu has 8 Br at 3.06–3.37 Å; Zn has 4 Br at 2.39–2.43 Å.
Volume 32.23 Å³/atom. Energy +0.1 meV/atom.
By those neighbours, the Ba polyhedra share edges with one another and form chains; the Eu polyhedra share edges with one another and form chains; no two Zn share an anion. All the bonds between cations and anions together form a three-dimensional network.

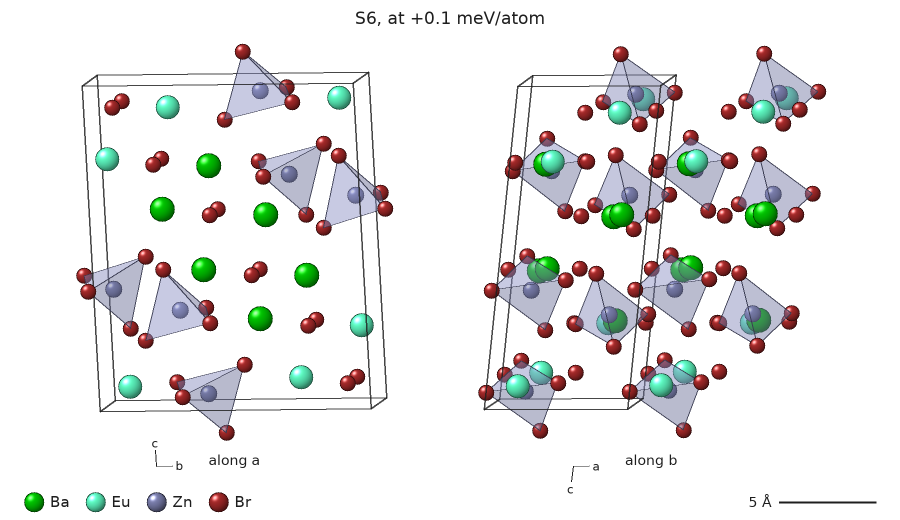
S6, at +0.1 meV/atom, seen along a (left) and along b (right), with its conventional cell outlined. Polyhedra are drawn round Zn, and the bonds of Ba and Eu are left out.

S7, with 54 atoms in the cell that was calculated:
P-1; a 10.645, b 12.000, c 14.935, α 104.8, β 100.1, γ 103.1
Ba 2i 0.682 0.204 0.522
Ba 2i 0.183 0.207 0.524
Ba 2i 0.985 0.133 0.815
Eu 2i 0.849 0.535 0.857
Eu 2i 0.486 0.138 0.815
Eu 2i 0.650 0.467 0.140
Zn 2i 0.571 0.604 0.672
Zn 2i 0.763 0.074 0.007
Zn 2i 0.897 0.265 0.322
Br 2i 0.572 0.411 0.915
Br 2i 0.635 0.679 0.844
Br 2i 0.692 0.989 0.835
Br 2i 0.904 0.573 0.074
Br 2i 0.727 0.494 0.634
Br 2i 0.610 0.189 0.040
Br 2i 0.087 0.583 0.757
Br 2i 0.756 0.263 0.759
Br 2i 0.329 0.854 0.711
Br 2i 0.426 0.088 0.595
Br 2i 0.005 0.815 0.957
Br 2i 0.254 0.079 0.915
Br 2i 0.910 0.079 0.583
Br 2i 0.962 0.350 0.495
Br 2i 0.250 0.254 0.752
Br 2i 0.057 0.156 0.291
Br 2i 0.416 0.249 0.412
Br 2i 0.660 0.505 0.362
Ba has 8 Br at 3.23–3.36 Å; Eu has 8 Br at 3.06–3.35 Å; Zn has 4 Br at 2.40–2.43 Å.
Volume 32.24 Å³/atom. Energy +0.2 meV/atom.
By those neighbours, the Ba polyhedra share edges with one another and form chains; the Eu polyhedra share edges with one another and form chains; no two Zn share an anion. All the bonds between cations and anions together form a three-dimensional network.

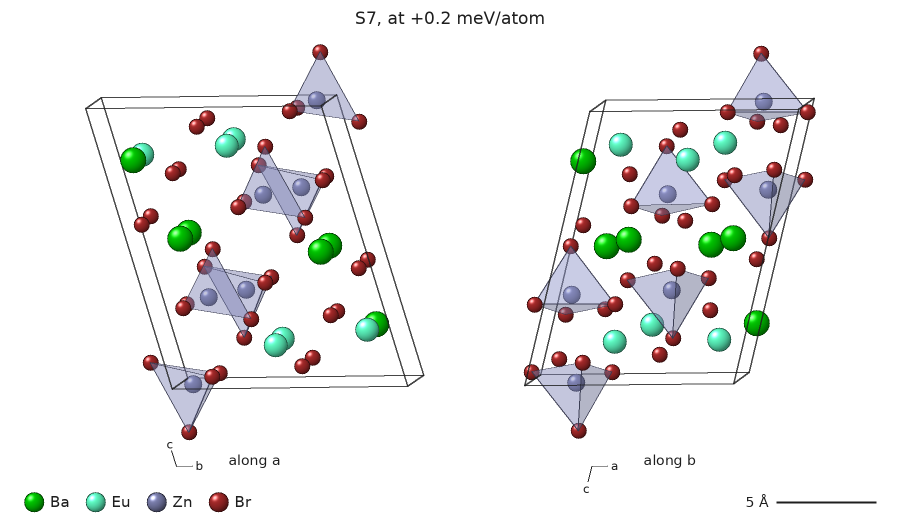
S7, at +0.2 meV/atom, seen along a (left) and along b (right), with its conventional cell outlined. Polyhedra are drawn round Zn, and the bonds of Ba and Eu are left out.

S8, with 54 atoms in the cell that was calculated:
P1; a 10.484, b 11.917, c 16.785, α 69.4, β 71.9, γ 64.5
Ba 0.844 0.682 0.382
Ba 0.342 0.680 0.384
Ba 0.654 0.318 0.616
Ba 0.830 0.316 0.275
Ba 0.329 0.317 0.278
Ba 0.675 0.681 0.721
Eu 0.154 0.320 0.616
Eu 0.515 0.676 0.050
Eu 0.018 0.676 0.047
Eu 0.483 0.325 0.945
Eu 0.177 0.676 0.723
Eu 0.984 0.326 0.944
Zn 0.189 0.059 0.494
Zn 0.821 0.934 0.509
Zn 0.854 0.063 0.149
Zn 0.487 0.936 0.170
Zn 0.507 0.066 0.826
Zn 0.143 0.939 0.842
Br 0.163 0.497 0.415
Br 0.844 0.493 0.589
Br 0.321 0.498 0.584
Br 0.670 0.499 0.418
Br 0.453 0.138 0.683
Br 0.535 0.866 0.314
Br 0.056 0.170 0.805
Br 0.947 0.833 0.184
Br 0.002 0.141 0.608
Br 0.002 0.866 0.389
Br 0.359 0.154 0.482
Br 0.641 0.849 0.523
Br 0.831 0.508 0.070
Br 0.508 0.500 0.245
Br 0.002 0.502 0.238
Br 0.339 0.505 0.080
Br 0.132 0.136 0.351
Br 0.210 0.851 0.982
Br 0.725 0.164 0.472
Br 0.602 0.835 0.865
Br 0.673 0.132 0.269
Br 0.678 0.849 0.060
Br 0.031 0.155 0.131
Br 0.312 0.846 0.180
Br 0.486 0.504 0.749
Br 0.171 0.495 0.922
Br 0.662 0.494 0.915
Br 0.008 0.499 0.756
Br 0.789 0.150 0.009
Br 0.883 0.855 0.650
Br 0.395 0.167 0.131
Br 0.276 0.828 0.532
Br 0.319 0.152 0.936
Br 0.327 0.859 0.726
Br 0.685 0.153 0.816
Br 0.972 0.841 0.857
Ba has 8 Br at 3.21–3.42 Å; Eu has 8 Br at 3.07–3.31 Å; Zn has 4 Br at 2.39–2.44 Å.
Volume 32.23 Å³/atom. Energy +0.2 meV/atom.
By those neighbours, the Ba polyhedra share edges with one another and form chains; the Eu polyhedra share edges with one another and form chains; no two Zn share an anion. All the bonds between cations and anions together form a three-dimensional network.

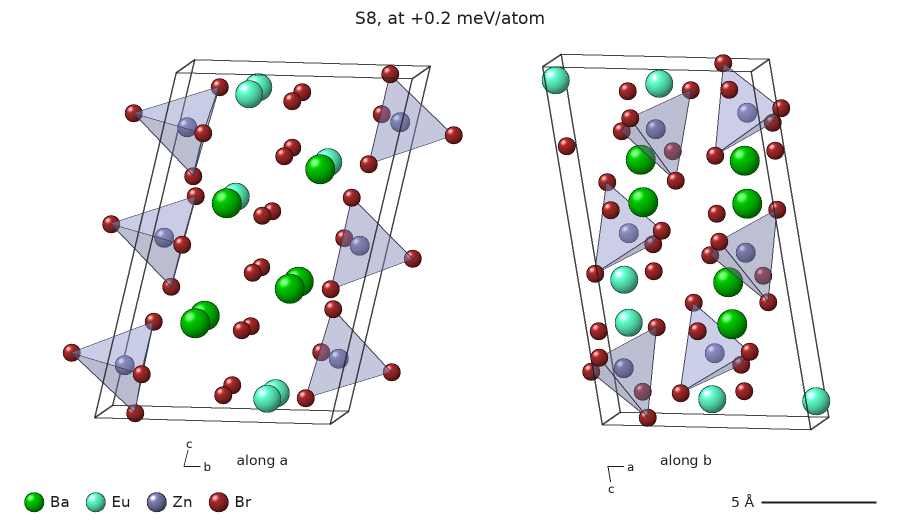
S8, at +0.2 meV/atom, seen along a (left) and along b (right), with its conventional cell outlined. Polyhedra are drawn round Zn, and the bonds of Ba and Eu are left out.

S9, with 54 atoms in the cell that was calculated:
P-1; a 10.644, b 10.715, c 16.597, α 85.1, β 71.4, γ 76.0
Ba 2i 0.627 0.319 0.587
Ba 2i 0.125 0.317 0.587
Ba 2i 0.204 0.680 0.755
Eu 2i 0.042 0.681 0.080
Eu 2i 0.457 0.326 0.922
Eu 2i 0.705 0.675 0.753
Zn 2i 0.878 0.062 0.703
Zn 2i 0.776 0.938 0.979
Zn 2i 0.552 0.067 0.356
Br 2i 0.831 0.500 0.073
Br 2i 0.004 0.504 0.238
Br 2i 0.502 0.505 0.246
Br 2i 0.026 0.138 0.761
Br 2i 0.733 0.838 0.119
Br 2i 0.672 0.497 0.418
Br 2i 0.281 0.831 0.029
Br 2i 0.638 0.141 0.763
Br 2i 0.020 0.861 0.921
Br 2i 0.300 0.862 0.584
Br 2i 0.660 0.499 0.914
Br 2i 0.935 0.830 0.701
Br 2i 0.408 0.844 0.787
Br 2i 0.641 0.848 0.917
Br 2i 0.311 0.143 0.415
Br 2i 0.388 0.163 0.641
Br 2i 0.932 0.145 0.557
Br 2i 0.166 0.492 0.409
Ba has 8 Br at 3.21–3.36 Å; Eu has 8 Br at 3.07–3.34 Å; Zn has 4 Br at 2.39–2.44 Å.
Volume 32.23 Å³/atom. Energy +0.2 meV/atom.
By those neighbours, the Ba polyhedra share edges with one another and form chains; the Eu polyhedra share edges with one another and form chains; no two Zn share an anion. All the bonds between cations and anions together form a three-dimensional network.

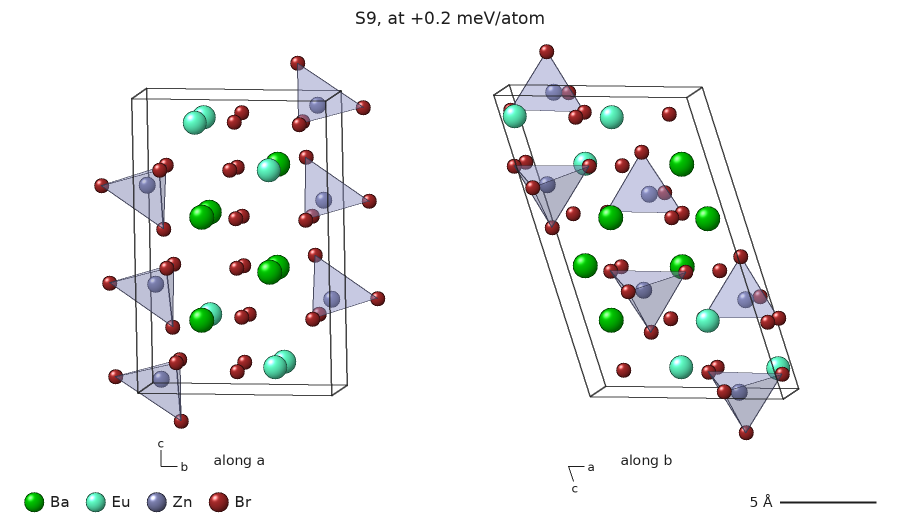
S9, at +0.2 meV/atom, seen along a (left) and along b (right), with its conventional cell outlined. Polyhedra are drawn round Zn, and the bonds of Ba and Eu are left out.

S10, with 54 atoms in the cell that was calculated:
P1; a 10.493, b 11.915, c 16.776, α 94.5, β 108.1, γ 115.6
Ba 0.269 0.680 0.609
Ba 0.890 0.314 0.718
Ba 0.440 0.682 0.950
Ba 0.939 0.679 0.949
Ba 0.393 0.318 0.716
Ba 0.563 0.315 0.057
Eu 0.235 0.323 0.384
Eu 0.765 0.676 0.609
Eu 0.736 0.324 0.386
Eu 0.098 0.673 0.279
Eu 0.598 0.673 0.282
Eu 0.067 0.322 0.057
Zn 0.323 0.063 0.504
Zn 0.676 0.934 0.487
Zn 0.986 0.060 0.844
Zn 0.334 0.933 0.821
Zn 0.668 0.064 0.181
Zn 0.009 0.938 0.161
Br 0.428 0.503 0.580
Br 0.570 0.493 0.407
Br 0.087 0.493 0.415
Br 0.900 0.500 0.573
Br 0.870 0.150 0.322
Br 0.130 0.852 0.681
Br 0.138 0.169 0.197
Br 0.859 0.830 0.801
Br 0.405 0.149 0.394
Br 0.613 0.859 0.606
Br 0.160 0.153 0.515
Br 0.833 0.838 0.472
Br 0.091 0.496 0.924
Br 0.240 0.497 0.745
Br 0.755 0.502 0.748
Br 0.578 0.498 0.916
Br 0.514 0.129 0.648
Br 0.815 0.864 0.016
Br 0.799 0.164 0.521
Br 0.536 0.833 0.146
Br 0.058 0.135 0.728
Br 0.274 0.866 0.943
Br 0.832 0.154 0.866
Br 0.501 0.849 0.807
Br 0.763 0.507 0.260
Br 0.915 0.493 0.085
Br 0.419 0.496 0.093
Br 0.242 0.500 0.247
Br 0.185 0.142 0.987
Br 0.468 0.844 0.348
Br 0.467 0.163 0.860
Br 0.192 0.831 0.464
Br 0.738 0.138 0.064
Br 0.926 0.849 0.270
Br 0.505 0.152 0.200
Br 0.171 0.845 0.150
Ba has 8 Br at 3.21–3.41 Å; Eu has 8 Br at 3.08–3.33 Å; Zn has 4 Br at 2.39–2.44 Å.
Volume 32.24 Å³/atom. Energy +0.3 meV/atom.
By those neighbours, the Ba polyhedra share edges with one another and form chains; the Eu polyhedra share edges with one another and form chains; no two Zn share an anion. All the bonds between cations and anions together form a three-dimensional network.

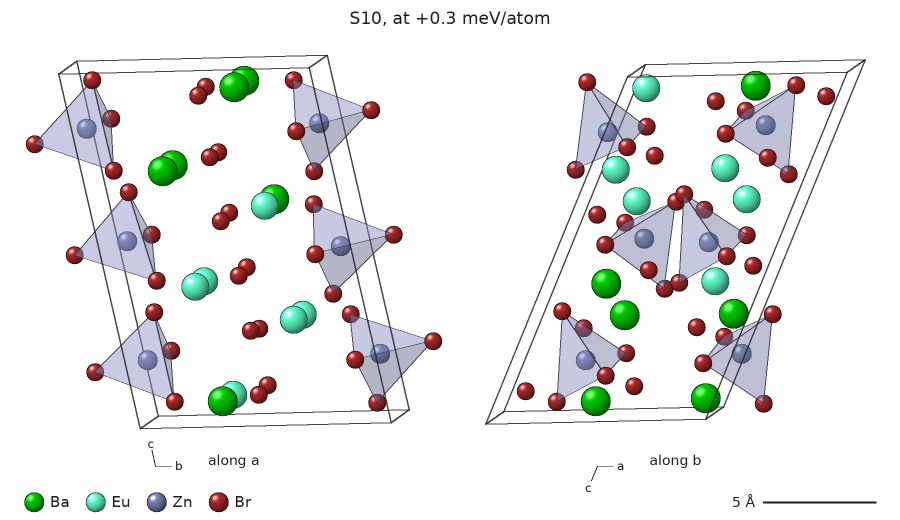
S10, at +0.3 meV/atom, seen along a (left) and along b (right), with its conventional cell outlined. Polyhedra are drawn round Zn, and the bonds of Ba and Eu are left out.

S11, with 54 atoms in the cell that was calculated:
P1; a 10.493, b 11.914, c 16.776, α 94.5, β 108.1, γ 115.6
Ba 0.772 0.683 0.615
Ba 0.271 0.681 0.613
Ba 0.729 0.320 0.383
Ba 0.893 0.315 0.723
Ba 0.440 0.682 0.952
Ba 0.393 0.317 0.721
Eu 0.230 0.322 0.384
Eu 0.934 0.675 0.952
Eu 0.571 0.325 0.056
Eu 0.097 0.676 0.277
Eu 0.597 0.675 0.279
Eu 0.070 0.325 0.057
Zn 0.316 0.060 0.505
Zn 0.670 0.932 0.487
Zn 0.996 0.063 0.850
Zn 0.338 0.936 0.827
Zn 0.667 0.066 0.177
Zn 0.014 0.939 0.160
Br 0.420 0.497 0.582
Br 0.564 0.496 0.407
Br 0.094 0.499 0.414
Br 0.910 0.499 0.580
Br 0.867 0.144 0.318
Br 0.146 0.865 0.683
Br 0.138 0.170 0.195
Br 0.867 0.832 0.813
Br 0.390 0.142 0.391
Br 0.610 0.866 0.608
Br 0.158 0.154 0.518
Br 0.830 0.843 0.467
Br 0.090 0.504 0.929
Br 0.243 0.497 0.750
Br 0.759 0.502 0.760
Br 0.585 0.501 0.920
Br 0.515 0.134 0.648
Br 0.818 0.858 0.016
Br 0.800 0.162 0.526
Br 0.537 0.835 0.146
Br 0.057 0.132 0.730
Br 0.259 0.856 0.940
Br 0.837 0.154 0.869
Br 0.503 0.851 0.812
Br 0.760 0.509 0.253
Br 0.907 0.494 0.081
Br 0.425 0.495 0.092
Br 0.240 0.503 0.244
Br 0.202 0.154 0.990
Br 0.465 0.846 0.348
Br 0.472 0.167 0.868
Br 0.190 0.830 0.466
Br 0.739 0.146 0.063
Br 0.932 0.852 0.270
Br 0.498 0.153 0.184
Br 0.169 0.840 0.144
Ba has 8 Br at 3.21–3.42 Å; Eu has 8 Br at 3.08–3.31 Å; Zn has 4 Br at 2.39–2.44 Å.
Volume 32.23 Å³/atom. Energy +0.3 meV/atom.
By those neighbours, the Ba polyhedra share edges with one another and form chains; the Eu polyhedra share edges with one another and form chains; no two Zn share an anion. All the bonds between cations and anions together form a three-dimensional network.

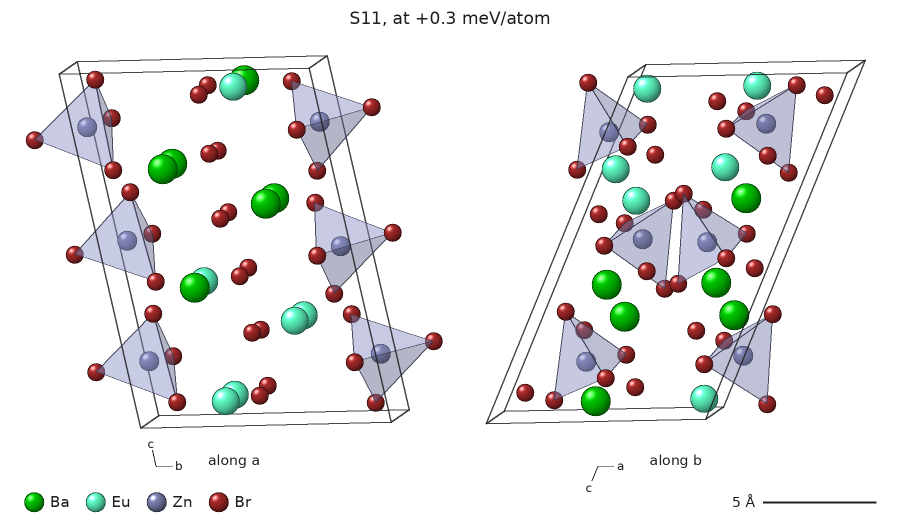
S11, at +0.3 meV/atom, seen along a (left) and along b (right), with its conventional cell outlined. Polyhedra are drawn round Zn, and the bonds of Ba and Eu are left out.

S12, with 54 atoms in the cell that was calculated:
P1; a 10.497, b 11.918, c 16.775, α 94.5, β 108.1, γ 115.7
Ba 0.999 0.813 0.223
Ba 0.374 0.176 0.116
Ba 0.327 0.811 0.884
Ba 0.205 0.176 0.775
Ba 0.707 0.175 0.777
Ba 0.826 0.813 0.883
Eu 0.667 0.817 0.549
Eu 0.532 0.169 0.444
Eu 0.030 0.169 0.444
Eu 0.170 0.818 0.550
Eu 0.871 0.174 0.116
Eu 0.504 0.819 0.223
Zn 0.758 0.558 0.669
Zn 0.437 0.431 0.325
Zn 0.100 0.557 0.344
Zn 0.782 0.430 0.992
Zn 0.423 0.559 0.012
Zn 0.105 0.430 0.649
Br 0.197 0.002 0.424
Br 0.595 0.647 0.681
Br 0.603 0.343 0.316
Br 0.855 0.995 0.256
Br 0.839 0.644 0.559
Br 0.360 0.345 0.436
Br 0.569 0.663 0.361
Br 0.350 0.989 0.249
Br 0.900 0.342 0.510
Br 0.676 0.996 0.412
Br 0.301 0.642 0.486
Br 0.628 0.326 0.631
Br 0.536 0.998 0.092
Br 0.939 0.646 0.364
Br 0.942 0.338 0.980
Br 0.189 0.994 0.918
Br 0.174 0.636 0.230
Br 0.713 0.354 0.109
Br 0.907 0.660 0.027
Br 0.678 0.996 0.915
Br 0.237 0.352 0.183
Br 0.007 0.999 0.082
Br 0.622 0.638 0.155
Br 0.968 0.325 0.306
Br 0.854 0.993 0.745
Br 0.268 0.652 0.032
Br 0.264 0.339 0.631
Br 0.522 0.989 0.580
Br 0.491 0.628 0.893
Br 0.043 0.361 0.770
Br 0.233 0.661 0.686
Br 0.003 0.986 0.570
Br 0.582 0.355 0.849
Br 0.341 0.991 0.739
Br 0.951 0.629 0.814
Br 0.296 0.329 0.972
Ba has 8 Br at 3.20–3.42 Å; Eu has 8 Br at 3.09–3.29 Å; Zn has 4 Br at 2.39–2.44 Å.
Volume 32.24 Å³/atom. Energy +0.4 meV/atom.
By those neighbours, the Ba polyhedra share edges with one another and form chains; the Eu polyhedra share edges with one another and form chains; no two Zn share an anion. All the bonds between cations and anions together form a three-dimensional network.

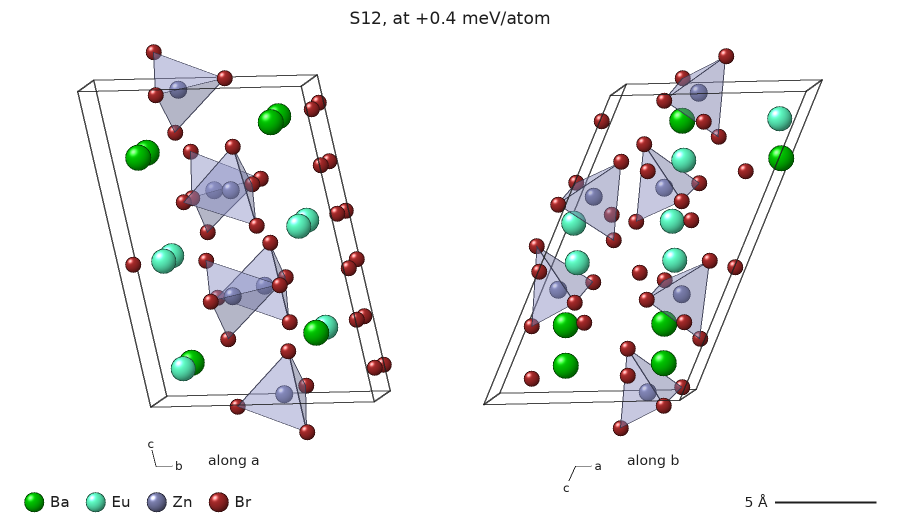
S12, at +0.4 meV/atom, seen along a (left) and along b (right), with its conventional cell outlined. Polyhedra are drawn round Zn, and the bonds of Ba and Eu are left out.

S13, with 54 atoms in the cell that was calculated:
P1; a 10.486, b 11.917, c 16.772, α 94.5, β 108.1, γ 115.6
Ba 0.769 0.682 0.611
Ba 0.272 0.681 0.613
Ba 0.893 0.316 0.718
Ba 0.441 0.682 0.951
Ba 0.936 0.680 0.951
Ba 0.062 0.317 0.058
Eu 0.233 0.323 0.390
Eu 0.732 0.325 0.386
Eu 0.399 0.323 0.721
Eu 0.566 0.321 0.058
Eu 0.095 0.674 0.282
Eu 0.595 0.673 0.282
Zn 0.321 0.065 0.510
Zn 0.670 0.936 0.486
Zn 0.005 0.067 0.846
Zn 0.345 0.943 0.826
Zn 0.655 0.064 0.181
Zn 0.008 0.935 0.163
Br 0.421 0.496 0.585
Br 0.567 0.492 0.408
Br 0.086 0.495 0.417
Br 0.906 0.497 0.576
Br 0.862 0.151 0.320
Br 0.145 0.862 0.684
Br 0.138 0.166 0.204
Br 0.868 0.837 0.808
Br 0.405 0.152 0.400
Br 0.610 0.869 0.608
Br 0.164 0.159 0.526
Br 0.829 0.845 0.467
Br 0.090 0.501 0.922
Br 0.247 0.494 0.747
Br 0.746 0.495 0.753
Br 0.573 0.494 0.916
Br 0.514 0.140 0.655
Br 0.816 0.869 0.019
Br 0.797 0.166 0.521
Br 0.531 0.833 0.147
Br 0.073 0.141 0.728
Br 0.273 0.865 0.942
Br 0.834 0.148 0.859
Br 0.505 0.851 0.811
Br 0.760 0.504 0.259
Br 0.902 0.495 0.087
Br 0.431 0.497 0.094
Br 0.243 0.504 0.252
Br 0.203 0.146 0.988
Br 0.463 0.847 0.348
Br 0.472 0.173 0.864
Br 0.193 0.834 0.468
Br 0.717 0.138 0.061
Br 0.923 0.847 0.272
Br 0.499 0.160 0.196
Br 0.171 0.845 0.152
Ba has 8 Br at 3.20–3.39 Å; Eu has 8 Br at 3.07–3.33 Å; Zn has 4 Br at 2.39–2.43 Å.
Volume 32.24 Å³/atom. Energy +0.4 meV/atom.
By those neighbours, the Ba polyhedra share edges with one another and form chains; the Eu polyhedra share edges with one another and form sheets; no two Zn share an anion. All the bonds between cations and anions together form a three-dimensional network.

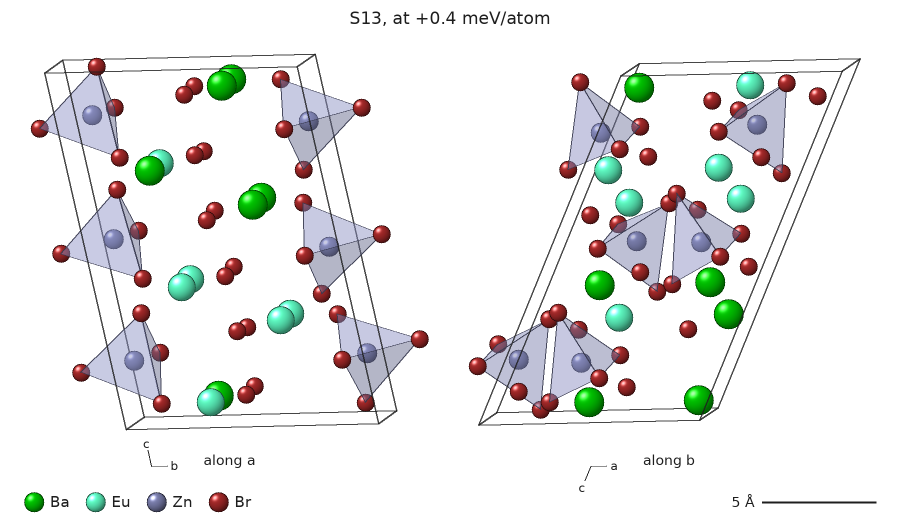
S13, at +0.4 meV/atom, seen along a (left) and along b (right), with its conventional cell outlined. Polyhedra are drawn round Zn, and the bonds of Ba and Eu are left out.

S14, with 54 atoms in the cell that was calculated:
P1; a 10.631, b 11.990, c 14.945, α 104.8, β 100.1, γ 102.8
Ba 0.152 0.461 0.144
Ba 0.321 0.800 0.480
Ba 0.182 0.210 0.524
Ba 0.818 0.796 0.477
Ba 0.984 0.132 0.812
Ba 0.015 0.870 0.186
Eu 0.848 0.533 0.854
Eu 0.487 0.139 0.813
Eu 0.651 0.468 0.141
Eu 0.680 0.199 0.523
Eu 0.514 0.864 0.187
Eu 0.350 0.533 0.859
Zn 0.570 0.600 0.668
Zn 0.762 0.070 0.004
Zn 0.236 0.926 0.991
Zn 0.437 0.397 0.335
Zn 0.893 0.265 0.327
Zn 0.104 0.736 0.676
Br 0.574 0.411 0.914
Br 0.635 0.678 0.841
Br 0.691 0.988 0.832
Br 0.902 0.576 0.073
Br 0.721 0.483 0.630
Br 0.613 0.189 0.039
Br 0.086 0.585 0.756
Br 0.755 0.261 0.753
Br 0.330 0.857 0.710
Br 0.432 0.092 0.593
Br 0.005 0.814 0.957
Br 0.256 0.080 0.914
Br 0.249 0.745 0.246
Br 0.306 0.011 0.164
Br 0.379 0.318 0.163
Br 0.577 0.919 0.410
Br 0.390 0.811 0.960
Br 0.279 0.506 0.375
Br 0.743 0.920 0.085
Br 0.429 0.589 0.083
Br 0.995 0.172 0.039
Br 0.092 0.425 0.919
Br 0.668 0.145 0.295
Br 0.907 0.416 0.247
Br 0.905 0.083 0.581
Br 0.949 0.347 0.500
Br 0.041 0.650 0.503
Br 0.250 0.252 0.751
Br 0.057 0.161 0.293
Br 0.943 0.844 0.708
Br 0.425 0.249 0.418
Br 0.090 0.924 0.418
Br 0.664 0.510 0.366
Br 0.750 0.748 0.249
Br 0.338 0.496 0.638
Br 0.585 0.749 0.587
Ba has 8 Br at 3.20–3.40 Å; Eu has 8 Br at 3.07–3.34 Å; Zn has 4 Br at 2.39–2.43 Å.
Volume 32.23 Å³/atom. Energy +0.4 meV/atom.
By those neighbours, the Ba polyhedra share edges with one another and form sheets; the Eu polyhedra share edges with one another and form sheets; no two Zn share an anion. All the bonds between cations and anions together form a three-dimensional network.

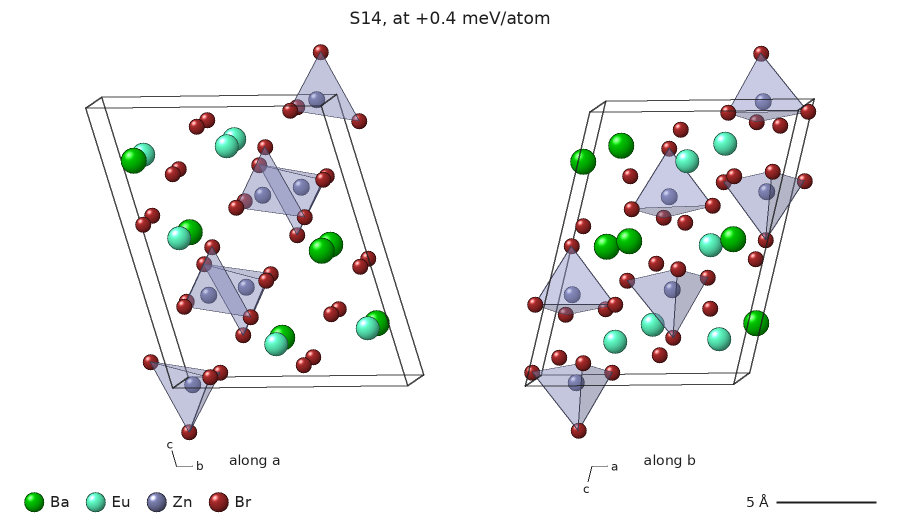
S14, at +0.4 meV/atom, seen along a (left) and along b (right), with its conventional cell outlined. Polyhedra are drawn round Zn, and the bonds of Ba and Eu are left out.

S15, with 54 atoms in the cell that was calculated:
P1; a 10.644, b 12.001, c 14.933, α 104.7, β 100.1, γ 103.2
Ba 0.681 0.203 0.521
Ba 0.315 0.795 0.476
Ba 0.351 0.539 0.861
Ba 0.181 0.203 0.521
Ba 0.817 0.794 0.475
Ba 0.983 0.133 0.815
Eu 0.848 0.534 0.859
Eu 0.485 0.136 0.816
Eu 0.651 0.468 0.142
Eu 0.514 0.866 0.187
Eu 0.149 0.465 0.145
Eu 0.012 0.861 0.186
Zn 0.571 0.602 0.667
Zn 0.764 0.072 0.010
Zn 0.235 0.933 0.001
Zn 0.428 0.395 0.328
Zn 0.896 0.259 0.319
Zn 0.099 0.738 0.678
Br 0.904 0.579 0.078
Br 0.643 0.682 0.839
Br 0.691 0.989 0.836
Br 0.007 0.816 0.967
Br 0.726 0.491 0.631
Br 0.610 0.187 0.041
Br 0.754 0.262 0.758
Br 0.578 0.410 0.918
Br 0.328 0.853 0.712
Br 0.425 0.085 0.594
Br 0.079 0.584 0.756
Br 0.252 0.080 0.917
Br 0.235 0.738 0.240
Br 0.297 0.010 0.174
Br 0.364 0.319 0.156
Br 0.572 0.910 0.405
Br 0.396 0.826 0.968
Br 0.272 0.506 0.365
Br 0.752 0.919 0.088
Br 0.428 0.592 0.093
Br 0.994 0.184 0.043
Br 0.088 0.426 0.928
Br 0.667 0.146 0.288
Br 0.913 0.414 0.243
Br 0.910 0.079 0.583
Br 0.962 0.347 0.492
Br 0.036 0.650 0.505
Br 0.249 0.247 0.750
Br 0.051 0.145 0.287
Br 0.940 0.845 0.710
Br 0.416 0.250 0.413
Br 0.088 0.918 0.411
Br 0.659 0.506 0.362
Br 0.756 0.750 0.248
Br 0.339 0.494 0.630
Br 0.582 0.752 0.586
Ba has 8 Br at 3.21–3.37 Å; Eu has 8 Br at 3.06–3.35 Å; Zn has 4 Br at 2.39–2.44 Å.
Volume 32.23 Å³/atom. Energy +0.4 meV/atom.
By those neighbours, the Ba polyhedra share edges with one another and form chains; the Eu polyhedra share edges with one another and form chains; no two Zn share an anion. All the bonds between cations and anions together form a three-dimensional network.

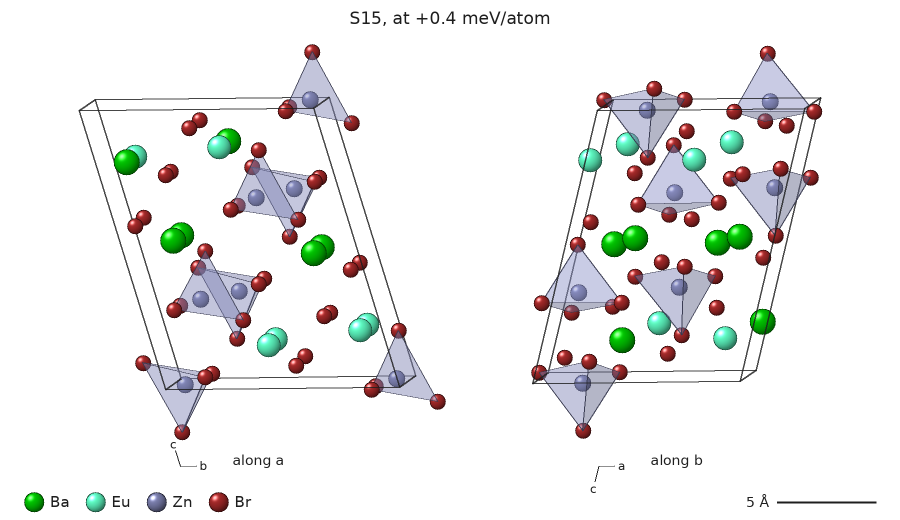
S15, at +0.4 meV/atom, seen along a (left) and along b (right), with its conventional cell outlined. Polyhedra are drawn round Zn, and the bonds of Ba and Eu are left out.

S16, with 36 atoms in the cell that was calculated:
P-1; a 7.444, b 10.727, c 15.000, α 79.4, β 89.2, γ 80.1
Ba 2i 0.546 0.815 0.153
Ba 2i 0.957 0.180 0.105
Eu 2i 0.460 0.176 0.356
Eu 2i 0.041 0.824 0.401
Zn 2i 0.305 0.436 0.120
Zn 2i 0.694 0.562 0.392
Br 2i 0.249 0.993 0.253
Br 2i 0.747 0.002 0.263
Br 2i 0.249 0.002 0.493
Br 2i 0.749 0.999 0.005
Br 2i 0.221 0.350 0.481
Br 2i 0.773 0.637 0.014
Br 2i 0.743 0.330 0.422
Br 2i 0.243 0.666 0.087
Br 2i 0.607 0.359 0.184
Br 2i 0.389 0.639 0.333
Br 2i 0.122 0.342 0.241
Br 2i 0.895 0.651 0.278
Ba has 8 Br at 3.21–3.36 Å; Eu has 8 Br at 3.09–3.31 Å; Zn has 4 Br at 2.39–2.43 Å.
Volume 32.21 Å³/atom. Energy +0.4 meV/atom.
By those neighbours, the Ba polyhedra share edges with one another and form chains; the Eu polyhedra share edges with one another and form chains; no two Zn share an anion. All the bonds between cations and anions together form a three-dimensional network.

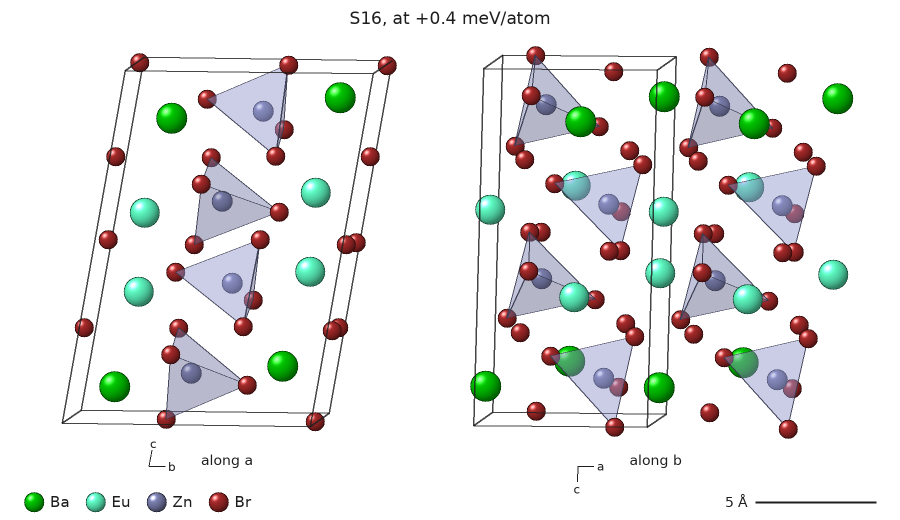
S16, at +0.4 meV/atom, seen along a (left) and along b (right), with its conventional cell outlined. Polyhedra are drawn round Zn, and the bonds of Ba and Eu are left out.

S17, with 54 atoms in the cell that was calculated:
P1; a 10.484, b 11.919, c 16.782, α 69.5, β 71.9, γ 64.5
Ba 0.843 0.686 0.381
Ba 0.343 0.684 0.382
Ba 0.655 0.321 0.614
Ba 0.326 0.321 0.278
Ba 0.170 0.686 0.722
Ba 0.673 0.685 0.720
Eu 0.152 0.323 0.616
Eu 0.823 0.326 0.274
Eu 0.516 0.679 0.051
Eu 0.016 0.678 0.051
Eu 0.484 0.328 0.946
Eu 0.983 0.329 0.947
Zn 0.180 0.070 0.491
Zn 0.812 0.944 0.506
Zn 0.856 0.068 0.152
Zn 0.486 0.939 0.170
Zn 0.506 0.070 0.827
Zn 0.145 0.943 0.845
Br 0.162 0.503 0.413
Br 0.843 0.498 0.587
Br 0.323 0.499 0.581
Br 0.672 0.501 0.415
Br 0.451 0.145 0.683
Br 0.533 0.872 0.314
Br 0.056 0.174 0.807
Br 0.947 0.837 0.185
Br 0.000 0.143 0.610
Br 0.000 0.869 0.390
Br 0.354 0.160 0.481
Br 0.636 0.854 0.521
Br 0.829 0.509 0.073
Br 0.514 0.499 0.247
Br 0.995 0.501 0.239
Br 0.337 0.510 0.082
Br 0.116 0.151 0.350
Br 0.213 0.854 0.984
Br 0.723 0.175 0.465
Br 0.603 0.839 0.865
Br 0.674 0.143 0.270
Br 0.678 0.853 0.061
Br 0.027 0.165 0.139
Br 0.311 0.850 0.180
Br 0.492 0.504 0.750
Br 0.169 0.496 0.926
Br 0.660 0.499 0.917
Br 0.001 0.499 0.756
Br 0.791 0.154 0.012
Br 0.867 0.871 0.649
Br 0.395 0.171 0.131
Br 0.274 0.840 0.526
Br 0.318 0.154 0.938
Br 0.329 0.870 0.726
Br 0.683 0.157 0.817
Br 0.968 0.851 0.864
Ba has 8 Br at 3.20–3.39 Å; Eu has 8 Br at 3.07–3.33 Å; Zn has 4 Br at 2.39–2.43 Å.
Volume 32.22 Å³/atom. Energy +0.4 meV/atom.
By those neighbours, the Ba polyhedra share edges with one another and form chains; the Eu polyhedra share edges with one another and form chains; no two Zn share an anion. All the bonds between cations and anions together form a three-dimensional network.

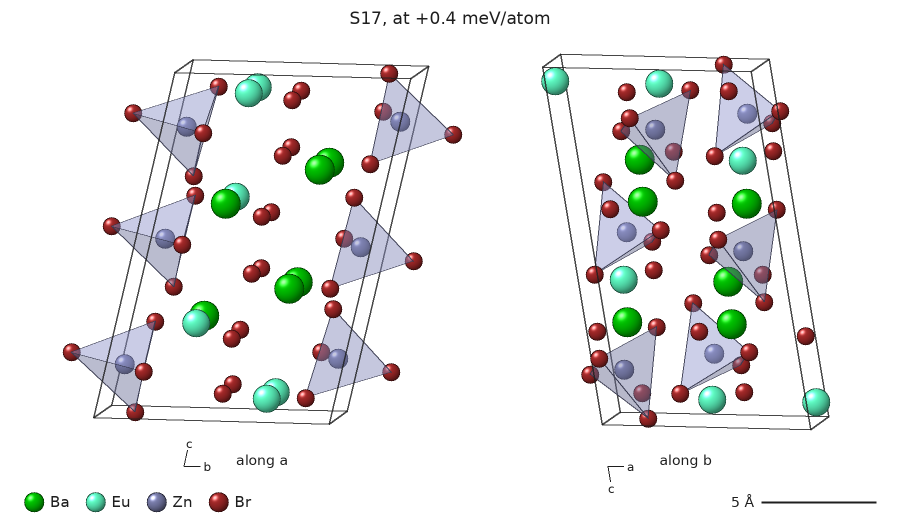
S17, at +0.4 meV/atom, seen along a (left) and along b (right), with its conventional cell outlined. Polyhedra are drawn round Zn, and the bonds of Ba and Eu are left out.

S18, with 54 atoms in the cell that was calculated:
P1; a 10.491, b 11.915, c 16.775, α 94.5, β 108.1, γ 115.6
Ba 0.271 0.681 0.611
Ba 0.893 0.317 0.716
Ba 0.441 0.684 0.949
Ba 0.938 0.681 0.948
Ba 0.561 0.317 0.056
Ba 0.061 0.318 0.056
Eu 0.236 0.325 0.389
Eu 0.765 0.677 0.610
Eu 0.735 0.326 0.387
Eu 0.400 0.324 0.718
Eu 0.099 0.676 0.282
Eu 0.598 0.675 0.283
Zn 0.322 0.066 0.509
Zn 0.676 0.935 0.488
Zn 0.994 0.062 0.840
Zn 0.336 0.938 0.821
Zn 0.662 0.063 0.183
Zn 0.009 0.936 0.162
Br 0.431 0.502 0.585
Br 0.571 0.495 0.410
Br 0.088 0.495 0.418
Br 0.902 0.502 0.575
Br 0.869 0.152 0.321
Br 0.130 0.853 0.681
Br 0.140 0.167 0.203
Br 0.861 0.831 0.800
Br 0.406 0.153 0.399
Br 0.613 0.861 0.606
Br 0.165 0.161 0.525
Br 0.834 0.840 0.473
Br 0.090 0.501 0.919
Br 0.246 0.493 0.743
Br 0.748 0.498 0.749
Br 0.575 0.497 0.911
Br 0.515 0.139 0.652
Br 0.817 0.866 0.018
Br 0.799 0.165 0.521
Br 0.534 0.833 0.147
Br 0.073 0.143 0.728
Br 0.275 0.867 0.942
Br 0.830 0.148 0.856
Br 0.501 0.851 0.808
Br 0.763 0.507 0.262
Br 0.912 0.500 0.087
Br 0.426 0.502 0.094
Br 0.245 0.504 0.252
Br 0.187 0.135 0.985
Br 0.469 0.848 0.349
Br 0.466 0.168 0.857
Br 0.195 0.835 0.467
Br 0.722 0.131 0.061
Br 0.925 0.848 0.272
Br 0.503 0.154 0.202
Br 0.172 0.846 0.151
Ba has 8 Br at 3.21–3.41 Å; Eu has 8 Br at 3.07–3.29 Å; Zn has 4 Br at 2.39–2.43 Å.
Volume 32.24 Å³/atom. Energy +0.4 meV/atom.

S19, with 54 atoms in the cell that was calculated:
P-1; a 10.499, b 11.908, c 16.751, α 94.3, β 108.0, γ 115.7
Ba 2i 0.560 0.315 0.054
Ba 2i 0.106 0.681 0.284
Ba 2i 0.063 0.318 0.055
Eu 2i 0.237 0.324 0.391
Eu 2i 0.265 0.675 0.611
Eu 2i 0.600 0.674 0.283
Zn 2i 0.324 0.066 0.512
Zn 2i 0.663 0.063 0.182
Zn 2i 0.005 0.937 0.159
Br 2i 0.427 0.506 0.587
Br 2i 0.166 0.161 0.526
Br 2i 0.092 0.495 0.425
Br 2i 0.403 0.148 0.399
Br 2i 0.140 0.167 0.203
Br 2i 0.130 0.844 0.679
Br 2i 0.756 0.503 0.261
Br 2i 0.505 0.154 0.202
Br 2i 0.170 0.852 0.143
Br 2i 0.427 0.503 0.091
Br 2i 0.723 0.133 0.061
Br 2i 0.925 0.855 0.272
Br 2i 0.465 0.167 0.855
Br 2i 0.910 0.498 0.082
Br 2i 0.481 0.856 0.346
Br 2i 0.252 0.500 0.253
Br 2i 0.187 0.134 0.985
Br 2i 0.200 0.835 0.478
Ba has 8 Br at 3.21–3.41 Å; Eu has 8 Br at 3.09–3.27 Å; Zn has 4 Br at 2.40–2.43 Å.
Volume 32.25 Å³/atom. Energy +0.4 meV/atom.

S267, with 18 atoms in the cell that was calculated:
P1; a 7.525, b 7.570, c 10.829, α 79.2, β 76.6, γ 89.1
Ba 0.029 0.793 0.326
Ba 0.526 0.305 0.326
Eu 0.982 0.231 0.701
Eu 0.483 0.668 0.698
Zn 0.206 0.265 0.073
Zn 0.829 0.734 0.929
Br 0.273 0.320 0.838
Br 0.755 0.673 0.161
Br 0.755 0.445 0.520
Br 0.254 0.549 0.520
Br 0.898 0.154 0.141
Br 0.136 0.852 0.838
Br 0.654 0.942 0.473
Br 0.155 0.075 0.477
Br 0.652 0.959 0.823
Br 0.400 0.035 0.148
Br 0.732 0.464 0.870
Br 0.280 0.537 0.138
Ba has 8 Br at 3.16–3.42 Å; Eu has 7 Br at 2.92–3.29 Å; Zn has 4 Br at 2.38–2.43 Å.
Volume 32.73 Å³/atom. Energy +4.4 meV/atom.
By those neighbours, the Ba polyhedra share edges with one another and form sheets; the Eu polyhedra share corners and edges with one another and form sheets; no two Zn share an anion. All the bonds between cations and anions together form a three-dimensional network.

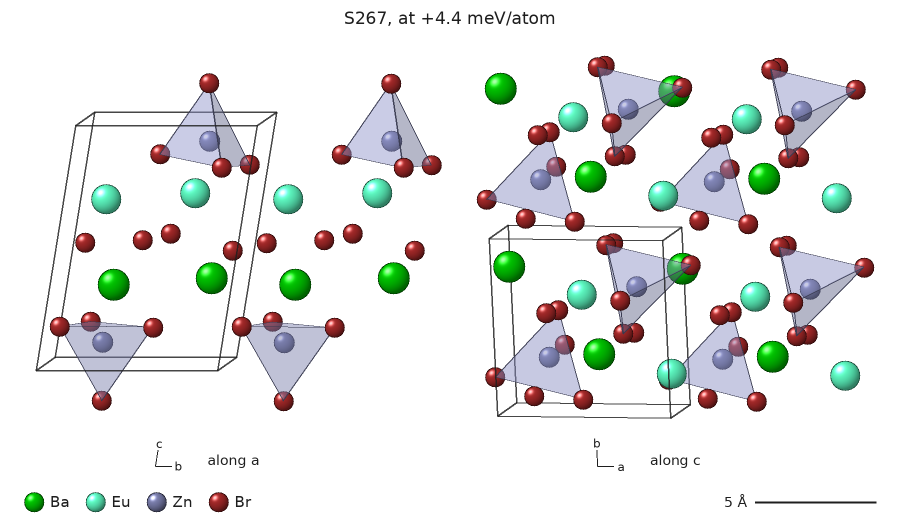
S267, at +4.4 meV/atom, seen along a (left) and along c (right), with its conventional cell outlined. Polyhedra are drawn round Zn, and the bonds of Ba and Eu are left out.

S268, with 54 atoms in the cell that was calculated:
P1; a 7.447, b 7.498, c 31.252, α 89.1, β 86.5, γ 89.3
Ba 0.064 0.242 0.228
Ba 0.595 0.249 0.107
Ba 0.734 0.998 0.560
Ba 0.267 0.006 0.439
Ba 0.406 0.753 0.892
Ba 0.936 0.762 0.771
Eu 0.567 0.742 0.226
Eu 0.095 0.750 0.108
Eu 0.236 0.497 0.559
Eu 0.765 0.507 0.441
Eu 0.907 0.254 0.892
Eu 0.433 0.261 0.774
Zn 0.951 0.827 0.312
Zn 0.717 0.648 0.021
Zn 0.620 0.583 0.645
Zn 0.380 0.421 0.354
Zn 0.285 0.145 0.979
Zn 0.048 0.176 0.687
Br 0.274 0.081 0.055
Br 0.389 0.421 0.277
Br 0.316 0.503 0.166
Br 0.342 0.985 0.167
Br 0.851 0.549 0.286
Br 0.802 0.925 0.051
Br 0.817 0.506 0.168
Br 0.845 0.989 0.166
Br 0.928 0.443 0.053
Br 0.736 0.032 0.282
Br 0.418 0.573 0.049
Br 0.245 0.925 0.286
Br 0.943 0.827 0.389
Br 0.058 0.177 0.610
Br 0.987 0.261 0.499
Br 0.014 0.743 0.501
Br 0.521 0.305 0.619
Br 0.480 0.700 0.380
Br 0.487 0.260 0.501
Br 0.514 0.744 0.498
Br 0.595 0.216 0.385
Br 0.406 0.788 0.614
Br 0.086 0.323 0.380
Br 0.915 0.681 0.620
Br 0.610 0.584 0.722
Br 0.585 0.072 0.949
Br 0.669 0.005 0.832
Br 0.672 0.486 0.833
Br 0.077 0.942 0.948
Br 0.149 0.453 0.714
Br 0.168 0.028 0.832
Br 0.171 0.510 0.832
Br 0.263 0.970 0.717
Br 0.196 0.424 0.948
Br 0.753 0.080 0.713
Br 0.729 0.584 0.945
Ba has 8 Br at 3.23–3.37 Å; Eu has 8 Br at 3.08–3.28 Å; Zn has 4 Br at 2.39–2.43 Å.
Volume 32.25 Å³/atom. Energy +5.0 meV/atom.
By those neighbours, the Ba polyhedra share edges with one another and form chains; the Eu polyhedra share edges with one another and form chains; no two Zn share an anion. All the bonds between cations and anions together form a three-dimensional network.

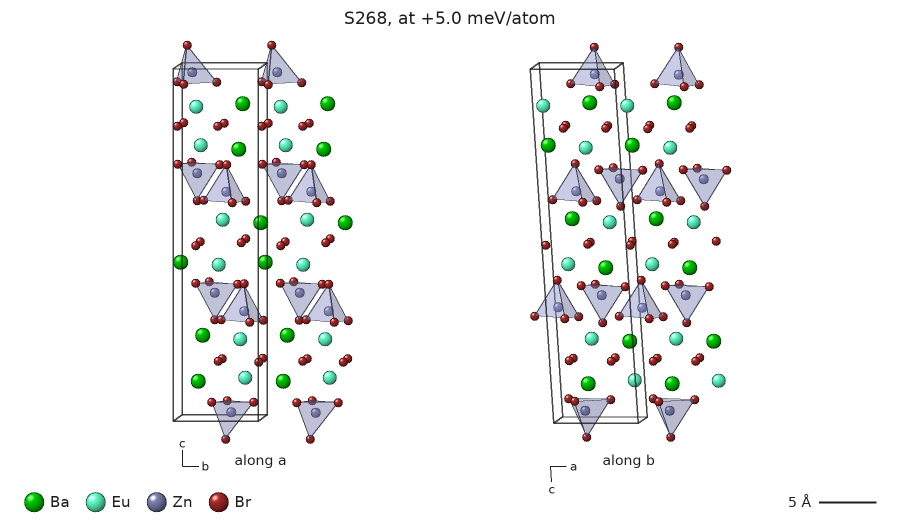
S268, at +5.0 meV/atom, seen along a (left) and along b (right), with its conventional cell outlined. Polyhedra are drawn round Zn, and the bonds of Ba and Eu are left out.

S269, with 18 atoms in the cell that was calculated:
P1; a 7.487, b 7.564, c 10.842, α 77.2, β 80.7, γ 89.2
Ba 0.117 0.349 0.768
Ba 0.618 0.851 0.772
Eu 0.508 0.298 0.138
Eu 0.068 0.797 0.141
Zn 0.892 0.316 0.371
Zn 0.268 0.836 0.519
Br 0.783 0.496 0.928
Br 0.878 0.995 0.934
Br 0.465 0.597 0.598
Br 0.350 0.095 0.594
Br 0.199 0.441 0.318
Br 0.828 0.229 0.599
Br 0.822 0.079 0.269
Br 0.966 0.718 0.579
Br 0.364 0.090 0.956
Br 0.715 0.563 0.270
Br 0.336 0.927 0.288
Br 0.285 0.585 0.961
Ba has 8 Br at 3.14–3.42 Å; Eu has 7 Br at 2.95–3.26 Å; Zn has 4 Br at 2.38–2.43 Å.
Volume 32.83 Å³/atom. Energy +5.2 meV/atom.
By those neighbours, the Ba polyhedra share edges with one another and form sheets; the Eu polyhedra share corners and edges with one another and form sheets; no two Zn share an anion. All the bonds between cations and anions together form a three-dimensional network.

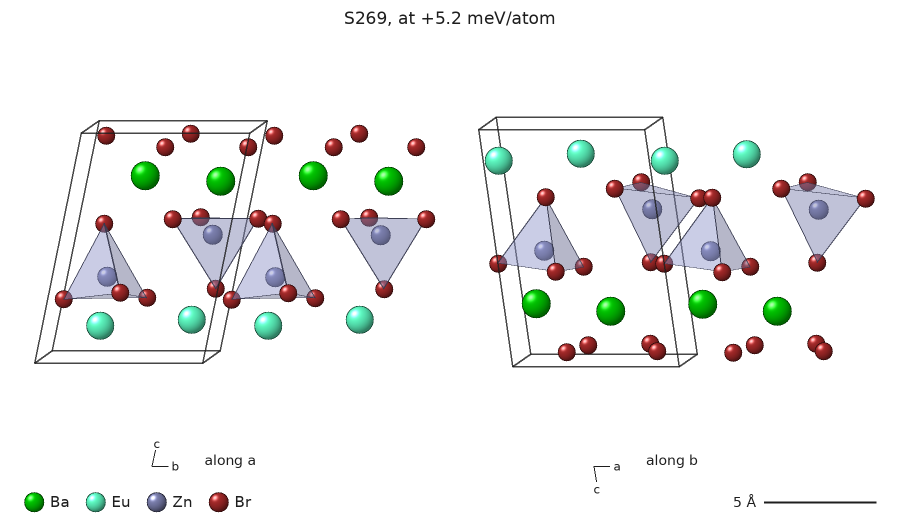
S269, at +5.2 meV/atom, seen along a (left) and along b (right), with its conventional cell outlined. Polyhedra are drawn round Zn, and the bonds of Ba and Eu are left out.

The lowest state's formation energy from the elements is -2.021 eV per atom. It lies at +14.9 meV/atom against the lowest mixture of the competing phases that were tried. At 0 K in this potential, BaEuZnBr6 is unstable against decomposition into EuBr2 and BaZnBr4. In this potential, at 100, 200, 300, 450, 600 and 750 K BaEuZnBr6 is unstable, and would split into BaZnBr4 and EuBr2; at 900 K it is unstable, and would split into BaBr2, EuBr2 and ZnBr2 gas.
